# The statistical mechanics of ZrTa2In3F23

The nominal charges in ZrTa2In3F23 are Zr +4, Ta +5, In +3 and F -1. This works out the orderings within each of its polymorphs, which polymorph is lowest at each temperature, and whether it would split into other compounds. These energies come from a learned interatomic potential, not from DFT, and are for static structures at zero pressure. Heights are in meV per atom above the lowest state that the search found. A structure is given by its space group, its conventional cell in Å and degrees, and one atom of each site, with its Wyckoff position and fractional coordinates. Wave vectors and meshes refer to the primitive cell that was calculated, which isn't always the one printed. An atom's neighbours are those within 1.2 times the distance of its nearest, with each distance scaled by the two atoms' covalent radii, and any within the sum of those radii.

## Exchanges

The energy in eV to exchange two atoms and relax, from the cheapest to the dearest exchange tried:
In S1, in a cell of 58 atoms: Zr with In, 0.16 to 1.69; Zr with Ta, 0.89 to 1.79; In with Ta, 1.42 to 2.77.
In S2, in a cell of 58 atoms: Zr with In, 0.14 to 1.66; Zr with Ta, 1.15 to 1.53; In with Ta, 1.39 to 3.08.
In S5, in a cell of 58 atoms: Zr with In, 0.15 to 1.65; Zr with Ta, 1.00 to 1.44; In with Ta, 1.19 to 3.28.

## Framework F1

Framework F1 was taken from state S1. In its cell of 58 atoms, Zr and In share sites, which gives 28 arrangements. With the shared sites taken as alike it has space group P1, and 1 symmetry operations map the cell on itself. Symmetry leaves 28 distinct ones, and all were relaxed.

At 300 K, kT = 0.02585 eV. For F1, the 10 largest terms g exp(−ΔE/kT), with ΔE in eV for the cell of 58 atoms above its lowest ordering, and g the number of arrangements that an ordering stands for:
1 × exp(−0.0000/0.02585) = 1
1 × exp(−0.1628/0.02585) = 0.001841
1 × exp(−0.6000/0.02585) = 8.323e-11
1 × exp(−0.6586/0.02585) = 8.614e-12
1 × exp(−0.6757/0.02585) = 4.454e-12
1 × exp(−0.7075/0.02585) = 1.303e-12
1 × exp(−0.8151/0.02585) = 2.025e-14
1 × exp(−0.8484/0.02585) = 5.599e-15
1 × exp(−0.9115/0.02585) = 4.875e-16
1 × exp(−0.9151/0.02585) = 4.242e-16
The other 18 orderings add 2.22e-16.
Z = 1.002, so F = −kT ln Z = 0.0000 eV for the cell, or 0.00 meV/atom. The mean ΔE is 0.0003 eV, so S = ln Z + ⟨ΔE⟩/kT = 0.002 + 0.012 = 0.013 k for the cell, against ln 28 = 3.332 k for a random arrangement.

The lowest ordering of F1:
P1; a 5.342, b 9.754, c 16.566, α 100.9, β 98.5, γ 94.2
Zr 0.540 0.169 0.337
Zr 0.057 0.702 0.344
Ta 0.868 0.571 0.889
Ta 0.190 0.434 0.617
Ta 0.411 0.099 0.895
Ta 0.692 0.941 0.631
In 0.432 0.420 0.035
In 0.658 0.570 0.467
In 0.992 0.322 0.191
In 0.949 0.955 0.040
In 0.130 0.033 0.463
In 0.515 0.803 0.181
F 0.975 0.763 0.956
F 0.712 0.530 0.987
F 0.675 0.404 0.140
F 0.885 0.119 0.127
F 0.144 0.343 0.086
F 0.181 0.531 0.954
F 0.776 0.385 0.843
F 0.564 0.636 0.854
F 0.536 0.880 0.711
F 0.597 0.751 0.558
F 0.951 0.460 0.517
F 0.305 0.593 0.408
F 0.743 0.570 0.344
F 0.531 0.366 0.401
F 0.421 0.406 0.704
F 0.029 0.610 0.805
F 0.461 0.476 0.553
F 0.810 0.272 0.284
F 0.109 0.519 0.258
F 0.320 0.248 0.245
F 0.201 0.625 0.653
F 0.964 0.712 0.471
F 0.316 0.858 0.424
F 0.196 0.072 0.988
F 0.238 0.922 0.853
F 0.246 0.903 0.118
F 0.382 0.609 0.109
F 0.725 0.826 0.090
F 0.619 0.973 0.963
F 0.287 0.134 0.791
F 0.246 0.277 0.921
F 0.905 0.394 0.662
F 0.168 0.240 0.558
F 0.849 0.991 0.537
F 0.884 0.158 0.410
F 0.218 0.047 0.321
F 0.872 0.880 0.375
F 0.720 0.101 0.857
F 0.623 0.236 0.995
F 0.001 0.883 0.667
F 0.321 0.765 0.273
F 0.629 0.004 0.253
F 0.830 0.722 0.234
F 0.768 0.124 0.685
F 0.372 0.992 0.574
F 0.465 0.143 0.455
Zr has 7 or 8 F at 1.97–2.21 Å; Ta has 6 or 7 F at 1.83–2.09 Å; In has 6 or 7 F at 2.03–2.29 Å.
Volume 14.38 Å³/atom. Energy 0.0 meV/atom.

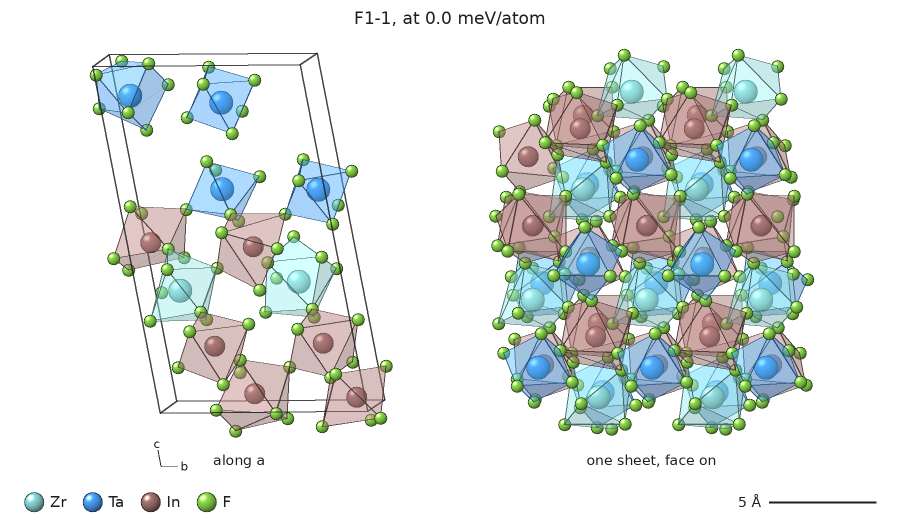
F1-1, at 0.0 meV/atom, seen along a (left) and as one sheet, face on (right), with its conventional cell outlined. Polyhedra are drawn round Zr, Ta and In.

The special quasirandom structure of F1, relaxed:
P1; a 5.349, b 9.874, c 16.614, α 101.0, β 98.4, γ 94.4
Zr 0.642 0.570 0.466
Zr 0.966 0.951 0.043
Ta 0.870 0.566 0.890
Ta 0.181 0.441 0.623
Ta 0.426 0.108 0.894
Ta 0.679 0.945 0.621
In 0.435 0.422 0.041
In 0.000 0.321 0.199
In 0.538 0.165 0.338
In 0.122 0.021 0.446
In 0.544 0.804 0.191
In 0.063 0.699 0.337
F 0.978 0.762 0.962
F 0.710 0.523 0.986
F 0.679 0.392 0.140
F 0.903 0.115 0.120
F 0.145 0.345 0.091
F 0.176 0.527 0.956
F 0.779 0.386 0.839
F 0.573 0.639 0.859
F 0.523 0.898 0.706
F 0.568 0.749 0.555
F 0.920 0.464 0.527
F 0.291 0.588 0.414
F 0.733 0.578 0.351
F 0.549 0.373 0.403
F 0.424 0.423 0.710
F 0.045 0.620 0.813
F 0.444 0.482 0.553
F 0.809 0.272 0.285
F 0.122 0.515 0.258
F 0.312 0.234 0.240
F 0.199 0.632 0.654
F 0.942 0.704 0.486
F 0.311 0.847 0.426
F 0.226 0.059 0.993
F 0.263 0.931 0.855
F 0.236 0.888 0.117
F 0.409 0.618 0.107
F 0.709 0.842 0.086
F 0.667 0.981 0.961
F 0.288 0.152 0.796
F 0.239 0.271 0.931
F 0.911 0.411 0.677
F 0.155 0.254 0.568
F 0.843 0.983 0.528
F 0.878 0.155 0.413
F 0.219 0.025 0.320
F 0.852 0.865 0.368
F 0.727 0.112 0.853
F 0.635 0.239 0.992
F 0.977 0.881 0.662
F 0.363 0.751 0.277
F 0.633 0.007 0.242
F 0.868 0.720 0.219
F 0.774 0.126 0.676
F 0.362 0.996 0.569
F 0.437 0.156 0.458
Zr has 6 or 7 F at 1.94–2.19 Å; Ta has 6 or 7 F at 1.82–2.20 Å; In has 6 or 7 F at 1.96–2.31 Å.
Volume 14.61 Å³/atom. Energy +34.9 meV/atom.

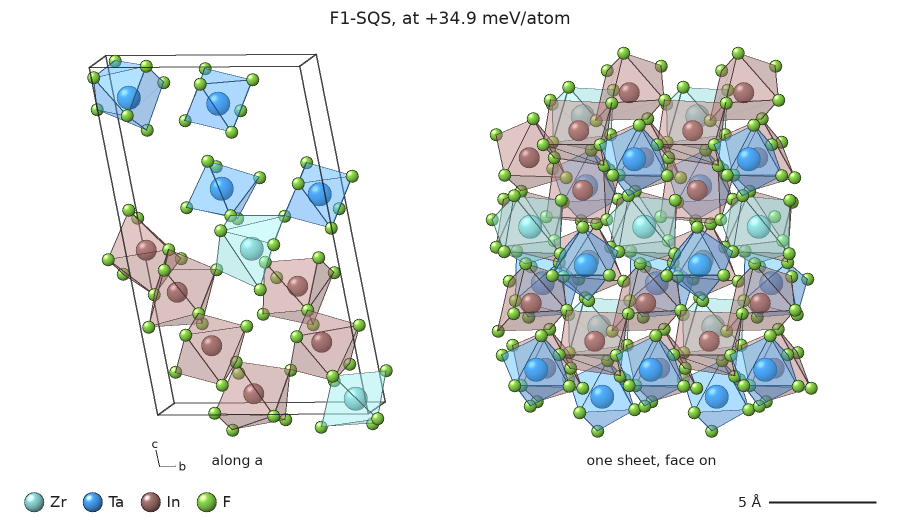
F1-SQS, at +34.9 meV/atom, seen along a (left) and as one sheet, face on (right), with its conventional cell outlined. Polyhedra are drawn round Zr, Ta and In.

## Framework F2

Framework F2 was taken from state S2. In its cell of 58 atoms, Zr and In share sites, which gives 28 arrangements. With the shared sites taken as alike it has space group P1, and 1 symmetry operations map the cell on itself. Symmetry leaves 28 distinct ones, and all were relaxed.

At 300 K, kT = 0.02585 eV. For F2, the 10 largest terms g exp(−ΔE/kT), with ΔE in eV for the cell of 58 atoms above its lowest ordering, and g the number of arrangements that an ordering stands for:
1 × exp(−0.0000/0.02585) = 1
1 × exp(−0.1416/0.02585) = 0.004175
1 × exp(−0.1698/0.02585) = 0.001403
1 × exp(−0.5051/0.02585) = 3.276e-09
1 × exp(−0.5249/0.02585) = 1.521e-09
1 × exp(−0.5933/0.02585) = 1.077e-10
1 × exp(−0.6024/0.02585) = 7.574e-11
1 × exp(−0.6180/0.02585) = 4.152e-11
1 × exp(−0.6361/0.02585) = 2.057e-11
1 × exp(−0.7031/0.02585) = 1.541e-12
The other 18 orderings add 6.639e-14.
Z = 1.006, so F = −kT ln Z = -0.0001 eV for the cell, or 0.00 meV/atom. The mean ΔE is 0.0008 eV, so S = ln Z + ⟨ΔE⟩/kT = 0.006 + 0.032 = 0.037 k for the cell, against ln 28 = 3.332 k for a random arrangement.

The lowest ordering of F2:
P1; a 5.360, b 9.737, c 16.404, α 80.0, β 80.8, γ 86.4
Zr 0.808 0.199 0.666
Zr 0.296 0.672 0.673
Ta 0.054 0.584 0.123
Ta 0.416 0.426 0.381
Ta 0.526 0.116 0.113
Ta 0.913 0.914 0.385
In 0.622 0.435 0.974
In 0.818 0.530 0.550
In 0.204 0.318 0.822
In 0.125 0.961 0.974
In 0.328 0.066 0.542
In 0.703 0.822 0.827
F 0.038 0.776 0.060
F 0.294 0.538 0.023
F 0.472 0.414 0.868
F 0.259 0.121 0.885
F 0.964 0.358 0.927
F 0.803 0.553 0.056
F 0.089 0.399 0.167
F 0.342 0.635 0.157
F 0.182 0.873 0.308
F 0.929 0.730 0.457
F 0.710 0.018 0.757
F 0.001 0.653 0.612
F 0.578 0.529 0.683
F 0.009 0.380 0.634
F 0.154 0.348 0.348
F 0.831 0.634 0.211
F 0.169 0.475 0.477
F 0.465 0.256 0.730
F 0.123 0.514 0.759
F 0.909 0.243 0.778
F 0.350 0.602 0.327
F 0.676 0.496 0.435
F 0.489 0.655 0.553
F 0.846 0.091 0.028
F 0.654 0.942 0.158
F 0.849 0.908 0.914
F 0.722 0.625 0.898
F 0.357 0.838 0.901
F 0.407 0.981 0.041
F 0.533 0.156 0.219
F 0.687 0.303 0.091
F 0.657 0.380 0.297
F 0.471 0.242 0.452
F 0.637 0.963 0.473
F 0.627 0.344 0.580
F 0.142 0.089 0.668
F 0.282 0.867 0.606
F 0.179 0.112 0.146
F 0.418 0.241 0.009
F 0.673 0.848 0.336
F 0.033 0.772 0.754
F 0.617 0.074 0.609
F 0.520 0.761 0.738
F 0.883 0.098 0.336
F 0.143 0.973 0.456
F 0.011 0.192 0.538
Zr has 7 or 8 F at 2.00–2.21 Å; Ta has 6 or 7 F at 1.83–2.10 Å; In has 6 to 8 F at 2.02–2.35 Å.
Volume 14.34 Å³/atom. Energy +1.0 meV/atom.

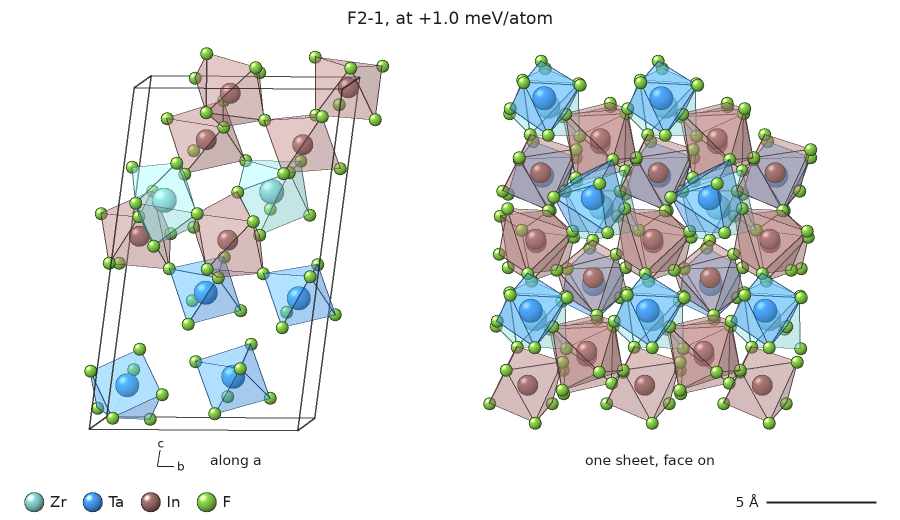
F2-1, at +1.0 meV/atom, seen along a (left) and as one sheet, face on (right), with its conventional cell outlined. Polyhedra are drawn round Zr, Ta and In.

The special quasirandom structure of F2, relaxed:
P1; a 5.343, b 9.778, c 16.462, α 79.7, β 81.0, γ 86.3
Zr 0.806 0.538 0.548
Zr 0.685 0.814 0.825
Ta 0.061 0.586 0.120
Ta 0.415 0.424 0.380
Ta 0.518 0.115 0.116
Ta 0.921 0.923 0.392
In 0.626 0.427 0.974
In 0.209 0.316 0.819
In 0.817 0.208 0.663
In 0.113 0.964 0.975
In 0.322 0.059 0.552
In 0.280 0.666 0.669
F 0.017 0.775 0.054
F 0.305 0.540 0.020
F 0.479 0.405 0.869
F 0.260 0.120 0.887
F 0.969 0.355 0.926
F 0.811 0.544 0.055
F 0.118 0.403 0.166
F 0.343 0.652 0.149
F 0.243 0.880 0.343
F 0.887 0.729 0.454
F 0.644 0.001 0.767
F 0.990 0.673 0.598
F 0.609 0.544 0.671
F 0.006 0.403 0.629
F 0.147 0.353 0.346
F 0.833 0.630 0.207
F 0.155 0.484 0.472
F 0.463 0.262 0.724
F 0.123 0.512 0.760
F 0.916 0.237 0.778
F 0.355 0.602 0.325
F 0.681 0.498 0.431
F 0.465 0.637 0.543
F 0.821 0.088 0.022
F 0.660 0.942 0.155
F 0.886 0.894 0.901
F 0.727 0.623 0.900
F 0.382 0.837 0.915
F 0.382 0.982 0.047
F 0.541 0.152 0.221
F 0.700 0.294 0.091
F 0.649 0.381 0.294
F 0.477 0.246 0.450
F 0.598 0.969 0.460
F 0.628 0.360 0.573
F 0.108 0.060 0.672
F 0.383 0.858 0.611
F 0.173 0.111 0.154
F 0.397 0.244 0.017
F 0.761 0.867 0.313
F 0.978 0.774 0.743
F 0.630 0.085 0.603
F 0.447 0.731 0.769
F 0.933 0.108 0.344
F 0.080 0.958 0.487
F 0.048 0.209 0.538
Zr has 6 or 8 F at 1.93–2.24 Å; Ta has 6 or 7 F at 1.82–2.10 Å; In has 6 or 7 F at 2.01–2.35 Å.
Volume 14.40 Å³/atom. Energy +14.5 meV/atom.

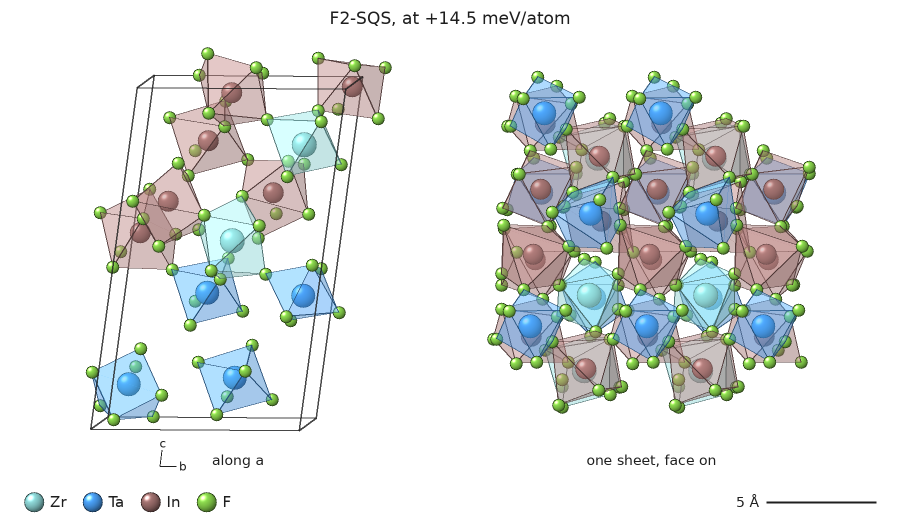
F2-SQS, at +14.5 meV/atom, seen along a (left) and as one sheet, face on (right), with its conventional cell outlined. Polyhedra are drawn round Zr, Ta and In.

## Framework F3

Framework F3 was taken from state S5. In its cell of 58 atoms, Zr and In share sites, which gives 28 arrangements. With the shared sites taken as alike it has space group P1, and 1 symmetry operations map the cell on itself. Symmetry leaves 28 distinct ones, and all were relaxed.

At 300 K, kT = 0.02585 eV. For F3, the 10 largest terms g exp(−ΔE/kT), with ΔE in eV for the cell of 58 atoms above its lowest ordering, and g the number of arrangements that an ordering stands for:
1 × exp(−0.0000/0.02585) = 1
1 × exp(−0.1541/0.02585) = 0.002577
1 × exp(−0.1786/0.02585) = 0.0009977
1 × exp(−0.5524/0.02585) = 5.239e-10
1 × exp(−0.5801/0.02585) = 1.797e-10
1 × exp(−0.6154/0.02585) = 4.593e-11
1 × exp(−0.6348/0.02585) = 2.171e-11
1 × exp(−0.6490/0.02585) = 1.253e-11
1 × exp(−0.6493/0.02585) = 1.239e-11
1 × exp(−0.6718/0.02585) = 5.188e-12
The other 18 orderings add 2.84e-13.
Z = 1.004, so F = −kT ln Z = -0.0001 eV for the cell, or 0.00 meV/atom. The mean ΔE is 0.0006 eV, so S = ln Z + ⟨ΔE⟩/kT = 0.004 + 0.022 = 0.026 k for the cell, against ln 28 = 3.332 k for a random arrangement.

At 900 K, kT = 0.07756 eV. For F3, the 10 largest terms g exp(−ΔE/kT), with ΔE in eV for the cell of 58 atoms above its lowest ordering, and g the number of arrangements that an ordering stands for:
1 × exp(−0.0000/0.07756) = 1
1 × exp(−0.1541/0.07756) = 0.1371
1 × exp(−0.1786/0.07756) = 0.09992
1 × exp(−0.5524/0.07756) = 0.0008062
1 × exp(−0.5801/0.07756) = 0.0005643
1 × exp(−0.6154/0.07756) = 0.0003581
1 × exp(−0.6348/0.07756) = 0.000279
1 × exp(−0.6490/0.07756) = 0.0002323
1 × exp(−0.6493/0.07756) = 0.0002314
1 × exp(−0.6718/0.07756) = 0.0001731
The other 18 orderings add 0.0001303.
Z = 1.24, so F = −kT ln Z = -0.0167 eV for the cell, or -0.29 meV/atom. The mean ΔE is 0.0328 eV, so S = ln Z + ⟨ΔE⟩/kT = 0.215 + 0.423 = 0.638 k for the cell, against ln 28 = 3.332 k for a random arrangement.

For F3 against temperature: the mean energy and the free energy of the arrangements (meV/atom above the lowest state, without vibrations), their entropy and heat capacity (k per atom), the lowest ordering's share, and the Warren–Cowley parameters of nearest shared sites (Zr-In), which are negative where unlike neighbours are commoner than by chance. Where the atoms' sizes differ much, that shell can miss the longer bonds, and since the parameters are normalised by the overall composition they can then pass their usual bounds. An ordering's symmetry copies count as arrangements here. A random arrangement's entropy is 0.057 k per atom.
100 K: E +1.3, F +1.3, S 0.000, C 0.000, lowest 100%, α -1.18
200 K: E +1.3, F +1.3, S 0.000, C 0.000, lowest 100%, α -1.18
300 K: E +1.3, F +1.3, S 0.000, C 0.002, lowest 100%, α -1.18
450 K: E +1.4, F +1.3, S 0.003, C 0.008, lowest 97%, α -1.16
600 K: E +1.5, F +1.2, S 0.006, C 0.012, lowest 92%, α -1.11
750 K: E +1.7, F +1.1, S 0.008, C 0.014, lowest 87%, α -1.06
900 K: E +1.9, F +1.0, S 0.011, C 0.014, lowest 81%, α -1.01
1050 K: E +2.0, F +0.8, S 0.013, C 0.015, lowest 75%, α -0.97
1200 K: E +2.2, F +0.7, S 0.015, C 0.017, lowest 70%, α -0.93
1500 K: E +2.7, F +0.2, S 0.019, C 0.021, lowest 62%, α -0.85
1800 K: E +3.3, F -0.3, S 0.024, C 0.024, lowest 54%, α -0.79

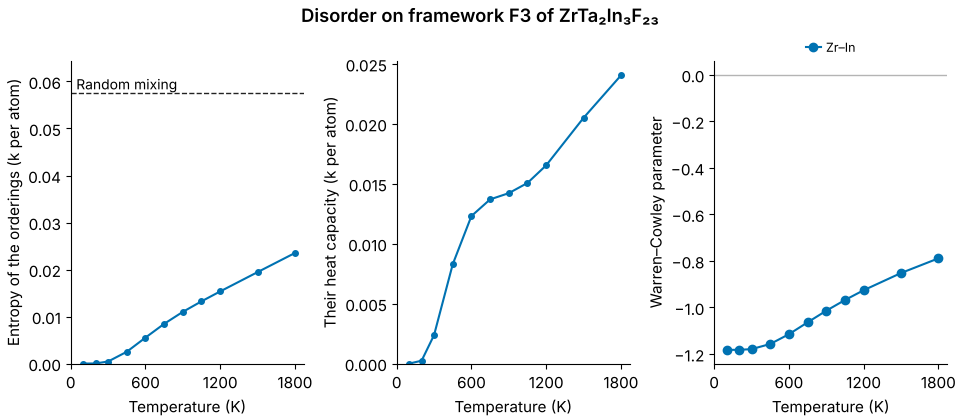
The orderings of framework F3 in equilibrium, without vibrations. Their entropy is 0.000 k per atom at 300 K and 0.011 at 900 K, against 0.057 for random mixing. A negative Warren–Cowley parameter means that unlike neighbours are commoner than by chance.

The lowest ordering of F3:
P1; a 5.348, b 9.751, c 16.421, α 87.8, β 86.0, γ 86.5
Zr 0.258 0.823 0.669
Zr 0.770 0.348 0.676
Ta 0.725 0.282 0.120
Ta 0.843 0.691 0.391
Ta 0.242 0.754 0.105
Ta 0.330 0.202 0.397
In 0.245 0.481 0.970
In 0.329 0.532 0.556
In 0.761 0.650 0.822
In 0.738 0.958 0.969
In 0.821 0.995 0.548
In 0.259 0.146 0.826
F 0.762 0.115 0.053
F 0.534 0.367 0.026
F 0.467 0.536 0.867
F 0.663 0.826 0.883
F 0.936 0.575 0.924
F 0.012 0.335 0.049
F 0.683 0.449 0.167
F 0.421 0.219 0.160
F 0.042 0.257 0.348
F 0.299 0.361 0.467
F 0.304 0.974 0.756
F 0.109 0.383 0.616
F 0.480 0.487 0.686
F 0.083 0.649 0.640
F 0.130 0.782 0.365
F 0.916 0.195 0.196
F 0.024 0.605 0.485
F 0.561 0.744 0.732
F 0.887 0.476 0.760
F 0.082 0.744 0.779
F 0.934 0.532 0.337
F 0.545 0.607 0.444
F 0.665 0.413 0.559
F 0.416 0.912 0.037
F 0.977 0.811 0.023
F 0.055 0.030 0.910
F 0.193 0.317 0.896
F 0.556 0.105 0.898
F 0.096 0.914 0.150
F 0.148 0.679 0.207
F 0.417 0.666 0.003
F 0.661 0.770 0.309
F 0.734 0.851 0.461
F 0.598 0.128 0.468
F 0.500 0.707 0.586
F 0.925 0.936 0.671
F 0.797 0.176 0.610
F 0.565 0.737 0.139
F 0.096 0.575 0.082
F 0.542 0.300 0.327
F 0.984 0.218 0.752
F 0.478 0.968 0.609
F 0.506 0.241 0.743
F 0.387 0.042 0.341
F 0.104 0.109 0.480
F 0.130 0.860 0.547
Zr has 7 or 8 F at 2.00–2.18 Å; Ta has 6 or 7 F at 1.82–2.10 Å; In has 6 to 8 F at 2.02–2.35 Å.
Volume 14.69 Å³/atom. Energy +1.3 meV/atom.

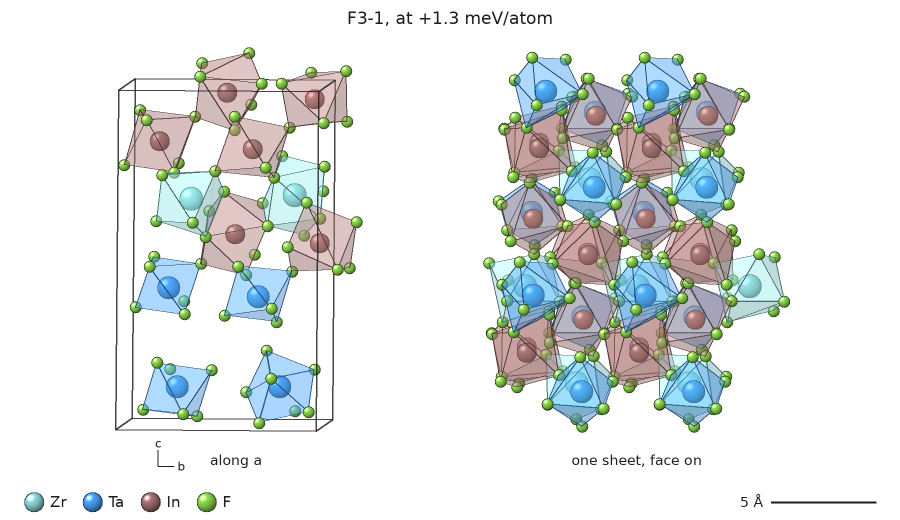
F3-1, at +1.3 meV/atom, seen along a (left) and as one sheet, face on (right), with its conventional cell outlined. Polyhedra are drawn round Zr, Ta and In.

The special quasirandom structure of F3, relaxed:
P1; a 5.344, b 9.823, c 16.230, α 93.0, β 93.3, γ 91.1
Zr 0.789 0.361 0.206
Zr 0.737 0.019 0.041
Ta 0.709 0.668 0.885
Ta 0.851 0.347 0.610
Ta 0.236 0.201 0.891
Ta 0.342 0.863 0.609
In 0.235 0.482 0.038
In 0.335 0.511 0.461
In 0.235 0.181 0.325
In 0.818 0.031 0.443
In 0.256 0.833 0.185
In 0.798 0.668 0.322
F 0.752 0.842 0.959
F 0.500 0.585 0.969
F 0.489 0.435 0.131
F 0.668 0.175 0.112
F 0.936 0.396 0.086
F 0.980 0.613 0.960
F 0.666 0.505 0.825
F 0.421 0.749 0.847
F 0.070 0.818 0.667
F 0.276 0.695 0.535
F 0.325 0.016 0.239
F 0.134 0.607 0.374
F 0.593 0.493 0.284
F 0.979 0.348 0.322
F 0.139 0.250 0.625
F 0.923 0.742 0.816
F 0.017 0.435 0.517
F 0.542 0.242 0.257
F 0.972 0.544 0.218
F 0.071 0.228 0.197
F 0.961 0.501 0.672
F 0.553 0.445 0.566
F 0.651 0.610 0.433
F 0.433 0.050 0.965
F 0.977 0.134 0.976
F 0.046 0.942 0.091
F 0.236 0.670 0.100
F 0.546 0.893 0.106
F 0.113 0.036 0.844
F 0.146 0.273 0.792
F 0.414 0.299 0.991
F 0.678 0.284 0.695
F 0.710 0.194 0.538
F 0.595 0.916 0.533
F 0.430 0.335 0.404
F 0.914 0.059 0.320
F 0.870 0.836 0.401
F 0.558 0.203 0.856
F 0.053 0.367 0.924
F 0.561 0.754 0.667
F 0.921 0.798 0.233
F 0.465 0.053 0.396
F 0.461 0.748 0.276
F 0.426 0.017 0.675
F 0.106 0.956 0.536
F 0.083 0.180 0.449
Zr has 6 or 8 F at 1.92–2.38 Å; Ta has 6 or 7 F at 1.82–2.20 Å; In has 6 to 8 F at 1.98–2.29 Å.
Volume 14.64 Å³/atom. Energy +26.7 meV/atom.

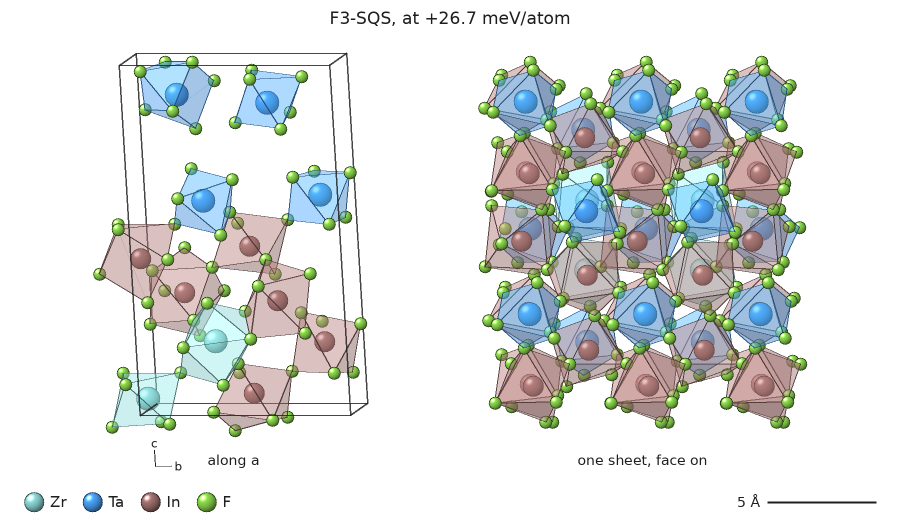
F3-SQS, at +26.7 meV/atom, seen along a (left) and as one sheet, face on (right), with its conventional cell outlined. Polyhedra are drawn round Zr, Ta and In.

## Competing phases

67 phases of these elements were relaxed in the same potential. They are known or predicted structures, some with an element swapped. The lowest mixture of them with the composition ZrTa2In3F23, by shares of the atoms, with formation energies in eV per atom:
0.3678 of InF3 (R-3c), -2.7172
0.4138 of TaF5 (C2/m), -3.2989
0.2184 of Zr3InF15 (R-3c), -3.6980
The mixture's formation energy is -3.1721 and that of the lowest state of ZrTa2In3F23 is -3.1530 eV per atom, so the crystal lies 19.1 meV/atom above the mixture at 0 K, without zero-point energy. At 0 K in this potential, ZrTa2In3F23 is unstable against decomposition into InF3, TaF5 and Zr3InF15. A competing phase that the list lacks would raise that height.

Other phases, with the space group that each started in, its formation energy in eV per atom and its height in meV per atom above that mixture's plane, which isn't unique, as the mixture has fewer phases than elements:
TaInF6 (P1) -2.996, 0
TaF5 (P212121) -3.290, +9
ZrF4 (P42/m) -3.947, +12
ZrF4 (P21/c) -3.947, +12
InF3 (Cmcm) -2.703, +14
ZrF4 (C2/c) -3.945, +14
TaF5 (Pnma) -3.281, +18
InF3 (Pnma) -2.685, +32
TaInF6 (Fm-3m) -2.960, +36
ZrInF5 (P21/c) -3.329, +95
InF2 (C2/c) -2.405, +102
ZrIn2F6 (C2/m) -2.946, +181
In2F3 (C2/m) -2.130, +210
ZrIn3F7 (P1) -2.721, +217
InF (Pbcm) -1.728, +360
InF (Aem2) -1.693, +394
InF (P4/nmm) -1.688, +400
Ta2F5 (Im-3m) -2.814, +450
Ta2F13 (P-1) -2.527, +782
In (I4/mmm) 0.000, +828
In (P63/mmc) 0.004, +832
In (R-3m) 0.006, +834
In (I-43m) 0.015, +843
ZrIn6 (Fm-3m) -0.152, +1473
Zr2In9 (P-3m1) -0.213, +1630
ZrIn3 (I4/mmm) -0.324, +1899
ZrIn3 (I4/mmm) -0.319, +1904
ZrIn3 (Pm-3m) -0.269, +1954
Zr2In5 (P4/mbm) -0.337, +2086
Zr3In7 (C2/m) -0.352, +2151
ZrIn2 (I41/amd) -0.388, +2301
ZrIn2 (Cmmm) -0.385, +2304
Ta3In (P4/mmm) -0.010, +2491
Ta11In4 (P2/m) 0.039, +2503
ZrF (R-3m) -2.351, +2528
Ta3In (Pm-3n) 0.064, +2565
Zr2In3 (P4/m) -0.404, +2656
Zr2In3 (Fdd2) -0.371, +2690
Ta7In (Cmmm) -0.009, +2771
Ta (Im-3m) 0.000, +3059
Ta (P-421m) 0.008, +3067
Ta (P42/mnm) 0.008, +3067
ZrIn (P4/mmm) -0.420, +3199
F2 (Cmce) 0.000, +3347
F2 (C2/c) 0.000, +3347
F2 (C2/m) 0.000, +3347
Zr5In4 (P63/mcm) -0.364, +3565
Zr4In3 (P6/mmm) -0.358, +3660
Zr5In3 (I4/mcm) -0.335, +3982
Zr5In3 (P63/mcm) -0.314, +4003
Zr2In (P63/mmc) -0.328, +4222
ZrTa2 (P63/mmc) 0.068, +4244
Zr7In3 (C2/m) -0.283, +4452
Zr3In (Pm-3m) -0.292, +4722
Zr3In (P63/mmc) -0.269, +4746
Zr3In (I4/mmm) -0.269, +4746
Zr5In (Cmmm) -0.171, +5308
Zr8In (I4/mmm) -0.100, +5690
Zr (Ibam) 0.000, +6410
Zr (P63/mmc) 0.001, +6411
Zr (Fm-3m) 0.045, +6455
Zr (Im-3m) 0.113, +6523

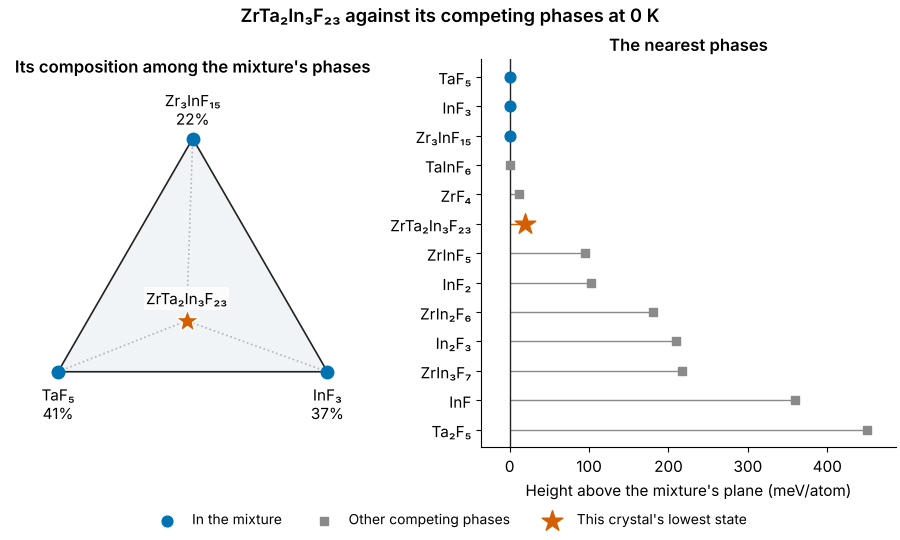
At 0 K the lowest state of ZrTa2In3F23 lies 19.1 meV/atom above the lowest mixture of the competing phases that were tried, which by shares of the atoms is 41% TaF5, 37% InF3 and 22% Zr3InF15. On the right, the lowest form of each nearby phase is set against a plane through the mixture's energies. With fewer phases than elements that plane isn't unique, so the other phases' heights depend on its choice.

## The polymorphs against temperature

A polymorph is one ordered structure, or one framework with all its orderings, and states of nearly the same structure count as one. Its free energy is its static energy, with the free energy of its own orderings if it has any, plus harmonic vibrations, which for a framework are interpolated between those of up to three orderings. The symmetry copies of a framework's lowest ordering don't count as entropy in it, though some may remain where its symmetry wasn't found. Polymorphs don't mix: at each temperature the crystal takes the one of lowest free energy. The harmonic estimate flatters floppy frameworks, above all when hot, and knows nothing of melting. Orderings are worked out for only a few frameworks at most, so any other polymorph has no entropy of mixing, and its free energy is an upper bound.

The polymorphs in order of free energy at 300 K, with the space group (at a tolerance of its own, so it can differ from the other tables') and the volume in Å³/atom of the lowest state, and the energy in meV per atom above the products: static, and then the free energy at 100, 300, 600 and 900 K:
F1, P1, 14.38: +19.1; +18.8, +17.7, +29.8, +61.3 (orderings of one framework)
F2, P1, 14.34: +20.1; +19.7, +18.6, +30.5, +61.6 (orderings of one framework)
S12, P1, 14.53: +21.3; +20.5, +18.8, +30.0, +60.6
F3, P1, 14.69: +20.4; +20.0, +18.9, +30.9, +62.1 (orderings of one framework)
S6, P1, 14.45: +20.7; +20.2, +18.9, +30.6, +61.8
S34, P1, 14.54: +22.1; +21.4, +19.8, +31.0, +61.7
S13, P1, 14.47: +21.3; +20.9, +19.8, +31.9, +63.4
S17, P1, 14.32: +21.4; +21.1, +20.0, +32.2, +63.9
S18, P1, 14.34: +21.4; +21.1, +20.1, +32.3, +63.9
S19, P1, 14.36: +21.4; +21.1, +20.1, +32.4, +64.1
S28, P1, 14.41: +21.8; +21.5, +20.4, +32.4, +63.9
S33, P1, 14.52: +22.1; +21.7, +20.5, +32.5, +63.9
S29, P1, 14.29: +21.9; +21.6, +20.6, +32.7, +64.3
S57, P1, 14.45: +23.0; +22.3, +20.6, +31.7, +62.3
S66, P1, 14.44: +23.3; +22.5, +20.8, +31.8, +62.3
S43, P1, 14.36: +22.7; +22.2, +20.8, +32.4, +63.5
S22, P1, 13.91: +21.7; +21.5, +20.8, +33.5, +65.6
S70, P1, 14.57: +23.3; +22.7, +21.1, +32.4, +63.2
S91, P1, 14.71: +23.9; +23.1, +21.3, +32.2, +62.5
S177, P1, 14.70: +26.4; +25.3, +23.1, +33.5, +63.2
S127, P1, 12.78: +25.1; +27.8, +31.3, +51.1, +90.3
S218, P1, 12.25: +27.2; +31.3, +36.8, +59.8, +102.3
S906, P1, 13.78: +36.7; +37.9, +38.5, +53.7, +88.4 (vibrations borrowed from the most alike state)

Would ZrTa2In3F23 split into other compounds? At each temperature in K, its lowest polymorph, that polymorph's free energy in meV per atom above the products', so that it splits where this is positive, and the reaction:
0 (static): S1, +19.1; 3 ZrTa2In3F23 → 8 InF3 + 6 TaF5 + Zr3InF15
100: F1, +18.8; 3 ZrTa2In3F23 → 8 InF3 + 6 TaF5 + Zr3InF15
200: F1, +18.2; 3 ZrTa2In3F23 → 8 InF3 + 6 TaF5 + Zr3InF15
300: F1, +17.7; 3 ZrTa2In3F23 → 8 InF3 + 6 TaF5 + Zr3InF15
450: F1, +22.1; 6 ZrTa2In3F23 → 16 InF3 + 2 Zr3InF15 + 3 Ta4F20 (gas)
600: F1, +29.8; 6 ZrTa2In3F23 → 16 InF3 + 2 Zr3InF15 + 3 Ta4F20 (gas)
750: S12, +43.0; 3 ZrTa2In3F23 → 8 InF3 + Zr3InF15 + 6 TaF5 (gas)
900: S12, +60.6; 3 ZrTa2In3F23 → 8 InF3 + Zr3InF15 + 6 TaF5 (gas)

In this potential, at 100, 200 and 300 K ZrTa2In3F23 is unstable, and would split into InF3, TaF5 and Zr3InF15; at 450 and 600 K it is unstable, and would split into InF3, Zr3InF15 and Ta4F20 gas; at 750 and 900 K it is unstable, and would split into InF3, Zr3InF15 and TaF5 gas. The products are the lowest mixture of the competing phases at each temperature, as ordered harmonic solids or ideal gases at 1 bar. There are no liquids, so a temperature at which a gas appears is rough. They form no solid solutions, which flatters a hot crystal. Nothing here says how fast it would split. TaF5 had over 1% of imaginary modes in a small supercell, which were counted as real, so the products' free energy is rough.

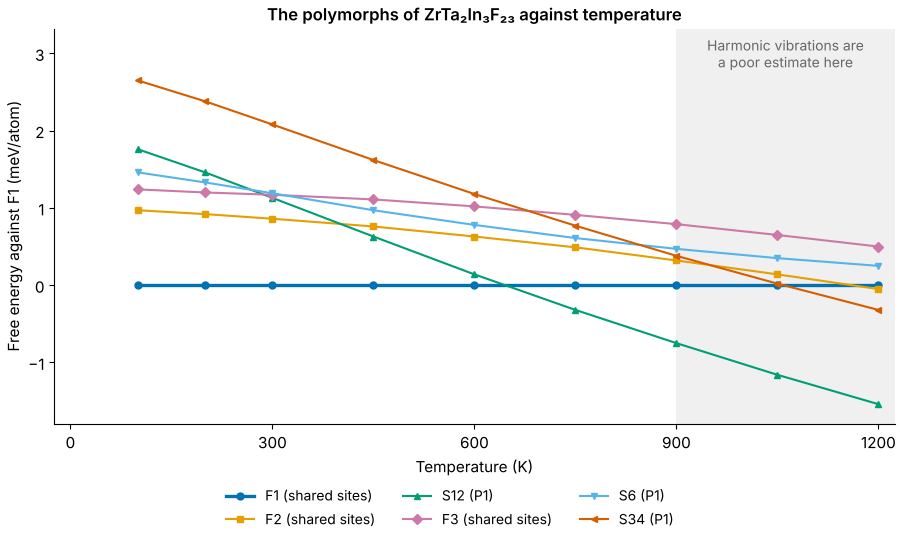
The free energies of the 6 polymorphs that come nearest to the lowest at some temperature up to 900 K, each with harmonic vibrations and any orderings of its own. The lowest is F1 from 100 to 600 K and S12 from 750 to 900 K. The next is F2 at 300 K, 0.9 meV/atom higher, and F1 at 900 K, 0.8 meV/atom higher.

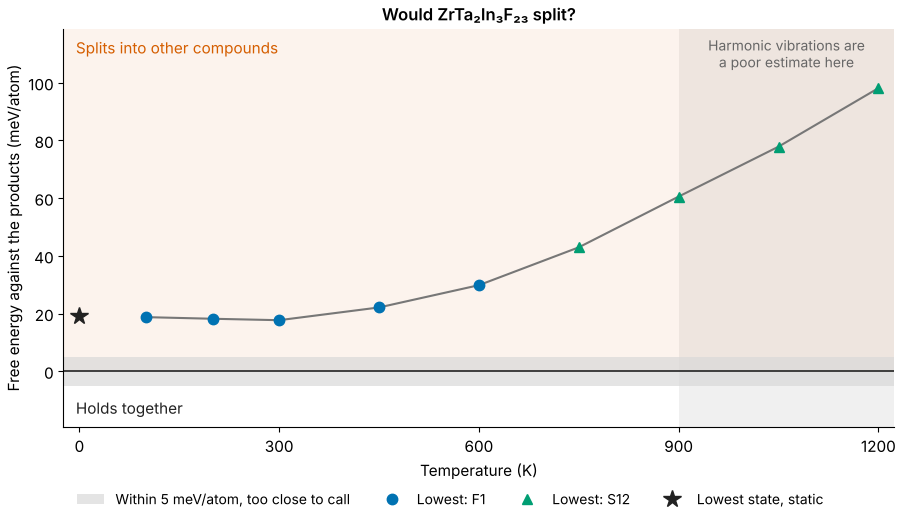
The free energy of the lowest polymorph against the lowest products at each temperature, in the learned potential with harmonic vibrations on both sides. It lies at +17.7 meV/atom at 300 K and +60.6 at 900 K. The products are InF3, TaF5 and Zr3InF15 at 300 K, and InF3, Zr3InF15 and TaF5 gas at 900 K. By 1200 K they are InF3, TaF5 gas and ZrF4 gas. They form no solid solutions, and nothing is allowed to melt.
